# The orderings of DyZnBi2Cl11 on framework F1

The nominal charges in DyZnBi2Cl11 are Dy +3, Zn +2, Bi +3 and Cl -1. This lists ways in which its elements can be arranged on one framework, each relaxed, atoms and cell together. These energies come from a learned interatomic potential, not from DFT, and are for static structures at zero pressure.

Framework F1 was taken from state S1. In its cell of 60 atoms, Dy and Bi share sites, which gives 495 arrangements. With the shared sites taken as alike it has space group P1, and 1 symmetry operations map the cell on itself. Symmetry leaves 495 distinct ones, and all were relaxed.

The mean cell, in Å and degrees: a 3.878, b 20.533, c 20.628, α 108.6, β 90.1, γ 90.1
Its other atoms, in fractional coordinates:
Zn 0.086 0.863 0.809
Zn 0.069 0.974 0.691
Zn 0.094 0.632 0.038
Zn 0.093 0.747 0.922
Cl 0.100 0.788 0.277
Cl 0.100 0.354 0.413
Cl 0.618 0.126 0.453
Cl 0.593 0.423 0.574
Cl 0.096 0.882 0.187
Cl 0.599 0.113 0.168
Cl 0.111 0.970 0.370
Cl 0.586 0.199 0.632
Cl 0.116 0.173 0.336
Cl 0.601 0.018 0.261
Cl 0.115 0.265 0.520
Cl 0.103 0.533 0.526
Cl 0.079 0.081 0.682
Cl 0.585 0.807 0.760
Cl 0.596 0.675 0.320
Cl 0.102 0.626 0.431
Cl 0.605 0.857 0.413
Cl 0.115 0.717 0.614
Cl 0.078 0.972 0.804
Cl 0.583 0.015 0.534
Cl 0.608 0.763 0.504
Cl 0.569 0.916 0.646
Cl 0.100 0.285 0.780
Cl 0.091 0.857 0.920
Cl 0.593 0.577 0.991
Cl 0.587 0.928 0.077
Cl 0.097 0.377 0.685
Cl 0.609 0.607 0.663
Cl 0.106 0.467 0.864
Cl 0.095 0.622 0.146
Cl 0.592 0.692 0.872
Cl 0.602 0.513 0.756
Cl 0.096 0.742 0.033
Cl 0.093 0.039 0.031
Cl 0.117 0.529 0.254
Cl 0.601 0.285 0.275
Cl 0.594 0.178 0.829
Cl 0.100 0.133 0.939
Cl 0.602 0.360 0.914
Cl 0.107 0.225 0.122
Cl 0.600 0.469 0.364
Cl 0.117 0.446 0.067
Cl 0.603 0.270 0.010
Cl 0.620 0.390 0.183
The shared sites:
1 0.035 0.113 0.561
2 0.664 0.244 0.421
3 0.042 0.007 0.156
4 0.646 0.893 0.292
5 0.055 0.752 0.400
6 0.665 0.638 0.537
7 0.052 0.502 0.652
8 0.636 0.388 0.789
9 0.060 0.384 0.295
10 0.663 0.510 0.157
11 0.097 0.255 0.905
12 0.649 0.146 0.044

Each line gives the elements on the shared sites in that order, the space group before relaxing if it isn't P1, the number of arrangements that symmetry makes the same as this one, the relaxed volume in Å³/atom, and the energy in meV per atom above the lowest state of DyZnBi2Cl11 that the search found. These are the 100 lowest of the 495, in no order.

Bi Bi Dy Bi Dy Bi Bi Bi Bi Bi Dy Dy, ×1, 26.05, +0.3
Bi Bi Bi Bi Dy Bi Dy Dy Bi Bi Bi Dy, ×1, 26.01, +0.4
Bi Bi Dy Bi Dy Dy Dy Bi Bi Bi Bi Bi, ×1, 26.08, +0.4
Bi Bi Bi Bi Dy Dy Bi Dy Bi Bi Dy Bi, ×1, 26.03, +0.2
Bi Bi Bi Bi Bi Dy Dy Dy Bi Bi Dy Bi, ×1, 26.10, +0.3
Bi Bi Dy Bi Bi Bi Dy Bi Bi Bi Dy Dy, ×1, 26.08, +0.4
Bi Bi Bi Dy Bi Bi Bi Dy Bi Bi Dy Dy, ×1, 26.03, 0.0
Bi Bi Dy Dy Bi Bi Dy Bi Bi Bi Bi Dy, ×1, 26.07, +0.3
Bi Bi Bi Dy Bi Dy Dy Dy Bi Bi Bi Bi, ×1, 26.07, +0.2
Bi Bi Dy Dy Bi Dy Bi Bi Bi Bi Dy Bi, ×1, 26.07, +0.3
Bi Bi Bi Dy Dy Dy Bi Dy Bi Bi Bi Bi, ×1, 26.02, +0.1
Bi Bi Dy Dy Dy Bi Bi Bi Bi Bi Bi Dy, ×1, 26.06, +0.1
Dy Bi Dy Dy Bi Bi Bi Dy Bi Bi Bi Bi, ×1, 25.95, +4.5
Dy Bi Bi Dy Dy Bi Bi Bi Bi Bi Dy Bi, ×1, 25.95, +4.4
Bi Bi Dy Bi Bi Dy Bi Dy Bi Bi Dy Bi, ×1, 26.07, +0.5
Bi Bi Dy Bi Bi Bi Dy Dy Bi Bi Bi Dy, ×1, 26.07, +0.5
Bi Bi Dy Bi Dy Bi Bi Dy Bi Bi Bi Dy, ×1, 26.01, +0.5
Bi Bi Bi Bi Dy Bi Dy Bi Bi Bi Dy Dy, ×1, 26.01, +0.4
Bi Bi Bi Dy Dy Dy Bi Bi Bi Bi Dy Bi, ×1, 26.04, 0.0
Bi Bi Bi Dy Dy Bi Dy Bi Bi Bi Bi Dy, ×1, 26.00, +0.2
Bi Bi Bi Dy Bi Dy Dy Bi Bi Bi Dy Bi, ×1, 26.06, +0.2
Bi Bi Dy Dy Bi Dy Bi Dy Bi Bi Bi Bi, ×1, 26.07, +0.4
Dy Bi Bi Dy Dy Bi Bi Dy Bi Bi Bi Bi, ×1, 25.90, +4.0
Dy Bi Bi Dy Bi Bi Dy Dy Bi Bi Bi Bi, ×1, 25.93, +4.2
Dy Bi Bi Bi Dy Bi Bi Dy Bi Bi Dy Bi, ×1, 25.93, +4.5
Dy Bi Dy Bi Dy Bi Dy Bi Bi Bi Bi Bi, ×1, 25.94, +4.5
Bi Bi Bi Dy Bi Dy Dy Bi Bi Bi Bi Dy, ×1, 26.06, +0.3
Bi Bi Dy Dy Bi Bi Dy Dy Bi Bi Bi Bi, ×1, 26.07, +0.2
Bi Bi Dy Dy Dy Bi Bi Dy Bi Bi Bi Bi, ×1, 26.01, +0.2
Bi Bi Bi Dy Dy Bi Dy Bi Bi Bi Dy Bi, ×1, 26.01, +0.1
Bi Bi Bi Dy Dy Dy Bi Bi Bi Bi Bi Dy, ×1, 26.04, +0.1
Bi Bi Bi Bi Dy Dy Bi Bi Bi Bi Dy Dy, ×1, 26.05, +0.2
Bi Bi Dy Bi Dy Bi Bi Dy Bi Bi Dy Bi, ×1, 26.02, +0.4
Bi Bi Dy Bi Bi Bi Dy Dy Bi Bi Dy Bi, ×1, 26.07, +0.4
Bi Bi Bi Bi Bi Dy Dy Bi Bi Bi Dy Dy, ×1, 26.08, +0.4
Bi Bi Dy Bi Bi Dy Bi Dy Bi Bi Bi Dy, ×1, 26.06, +0.6
Dy Bi Bi Bi Dy Bi Bi Dy Bi Bi Bi Dy, ×1, 25.88, +4.3
Dy Bi Bi Bi Bi Bi Dy Dy Bi Bi Bi Dy, ×1, 25.94, +4.4
Dy Bi Dy Dy Bi Bi Bi Bi Bi Bi Bi Dy, ×1, 25.98, +4.4
Dy Bi Bi Dy Bi Dy Bi Dy Bi Bi Bi Bi, ×1, 25.94, +4.6
Bi Bi Dy Dy Dy Bi Bi Bi Bi Bi Dy Bi, ×1, 26.05, +0.1
Bi Bi Bi Dy Dy Bi Dy Dy Bi Bi Bi Bi, ×1, 26.02, 0.0
Bi Bi Dy Dy Bi Dy Bi Bi Bi Bi Bi Dy, ×1, 26.07, +0.3
Bi Bi Dy Dy Bi Bi Dy Bi Bi Bi Dy Bi, ×1, 26.06, +0.2
Bi Bi Bi Bi Bi Dy Dy Dy Bi Bi Bi Dy, ×1, 26.07, +0.5
Bi Bi Dy Bi Bi Dy Bi Bi Bi Bi Dy Dy, ×1, 26.09, +0.5
Bi Bi Bi Bi Dy Dy Bi Dy Bi Bi Bi Dy, ×1, 26.01, +0.4
Bi Bi Bi Bi Dy Bi Dy Dy Bi Bi Dy Bi, ×1, 26.03, +0.3
Dy Bi Dy Bi Bi Bi Bi Dy Bi Bi Bi Dy, ×1, 25.96, +4.6
Dy Bi Bi Bi Dy Bi Bi Bi Bi Bi Dy Dy, ×1, 25.94, +4.5
Dy Bi Bi Bi Dy Dy Dy Bi Bi Bi Bi Bi, ×1, 25.97, +4.4
Dy Bi Bi Dy Dy Bi Bi Bi Bi Bi Bi Dy, ×1, 25.91, +4.0
Dy Bi Bi Dy Bi Bi Dy Bi Bi Bi Bi Dy, ×1, 25.93, +4.3
Dy Bi Bi Bi Dy Dy Bi Dy Bi Bi Bi Bi, ×1, 25.92, +4.5
Dy Bi Dy Bi Dy Bi Bi Bi Bi Bi Bi Dy, ×1, 25.94, +4.4
Dy Bi Bi Bi Bi Bi Bi Dy Bi Bi Dy Dy, ×1, 25.96, +4.5
Dy Bi Bi Dy Bi Bi Bi Dy Bi Bi Bi Dy, ×1, 25.91, +4.3
Bi Bi Dy Dy Bi Bi Bi Dy Bi Bi Dy Bi, ×1, 26.06, +0.1
Bi Bi Bi Dy Bi Dy Bi Bi Bi Bi Dy Dy, ×1, 26.05, +0.2
Bi Bi Dy Bi Dy Bi Dy Dy Bi Bi Bi Bi, ×1, 26.04, +0.5
Bi Bi Bi Bi Dy Dy Dy Bi Bi Bi Bi Dy, ×1, 26.05, +0.4
Dy Bi Bi Bi Dy Bi Dy Bi Bi Bi Bi Dy, ×1, 25.90, +4.3
Dy Bi Bi Dy Dy Dy Bi Bi Bi Bi Bi Bi, ×1, 25.95, +4.2
Dy Bi Bi Dy Bi Dy Dy Bi Bi Bi Bi Bi, ×1, 25.98, +4.5
Dy Bi Bi Dy Bi Bi Bi Bi Bi Bi Dy Dy, ×1, 25.97, +4.5
Bi Bi Dy Dy Dy Bi Dy Bi Bi Bi Bi Bi, ×1, 26.05, +0.2
Bi Bi Bi Dy Dy Bi Bi Dy Bi Bi Dy Bi, ×1, 26.00, -0.1
Bi Bi Bi Dy Bi Bi Dy Dy Bi Bi Dy Bi, ×1, 26.04, +0.1
Bi Bi Bi Dy Bi Dy Bi Dy Bi Bi Bi Dy, ×1, 26.01, +0.3
Bi Bi Bi Bi Bi Dy Bi Dy Bi Bi Dy Dy, ×1, 26.05, +0.4
Bi Bi Dy Bi Bi Dy Dy Bi Bi Bi Bi Dy, ×1, 26.10, +0.5
Bi Bi Dy Bi Dy Bi Dy Bi Bi Bi Dy Bi, ×1, 26.03, +0.4
Bi Bi Dy Bi Dy Dy Bi Bi Bi Bi Bi Dy, ×1, 26.07, +0.4
Dy Bi Bi Dy Dy Bi Dy Bi Bi Bi Bi Bi, ×1, 25.92, +4.0
Dy Bi Dy Bi Dy Bi Bi Dy Bi Bi Bi Bi, ×1, 25.92, +4.5
Dy Bi Bi Bi Dy Dy Bi Bi Bi Bi Bi Dy, ×1, 25.93, +4.5
Bi Bi Dy Bi Dy Dy Bi Bi Bi Bi Dy Bi, ×1, 26.06, +0.4
Bi Bi Bi Bi Dy Dy Dy Dy Bi Bi Bi Bi, ×1, 26.06, +0.2
Bi Bi Dy Bi Dy Bi Dy Bi Bi Bi Bi Dy, ×1, 25.99, +0.6
Bi Bi Bi Bi Dy Bi Bi Dy Bi Bi Dy Dy, ×1, 26.00, +0.2
Bi Bi Bi Bi Bi Bi Dy Dy Bi Bi Dy Dy, ×1, 26.07, +0.2
Bi Bi Dy Bi Bi Dy Dy Bi Bi Bi Dy Bi, ×1, 26.09, +0.5
Bi Bi Bi Dy Bi Dy Bi Dy Bi Bi Dy Bi, ×1, 26.03, +0.1
Bi Bi Dy Dy Bi Dy Dy Bi Bi Bi Bi Bi, ×1, 26.11, +0.3
Bi Bi Bi Dy Bi Bi Dy Dy Bi Bi Bi Dy, ×1, 26.01, +0.3
Bi Bi Dy Dy Bi Bi Bi Bi Bi Bi Dy Dy, ×1, 26.09, 0.0
Bi Bi Bi Dy Dy Bi Bi Dy Bi Bi Bi Dy, ×1, 25.98, +0.1
Bi Bi Dy Dy Dy Dy Bi Bi Bi Bi Bi Bi, ×1, 26.08, +0.1
Dy Bi Dy Dy Dy Bi Bi Bi Bi Bi Bi Bi, ×1, 25.95, +4.2
Dy Bi Dy Dy Bi Bi Dy Bi Bi Bi Bi Bi, ×1, 25.97, +4.5
Dy Bi Bi Dy Bi Bi Bi Dy Bi Bi Dy Bi, ×1, 25.95, +4.5
Dy Bi Bi Bi Dy Bi Dy Dy Bi Bi Bi Bi, ×1, 25.91, +4.2
Bi Bi Dy Bi Bi Bi Bi Dy Bi Bi Dy Dy, ×1, 26.08, +0.2
Bi Bi Dy Bi Bi Dy Dy Dy Bi Bi Bi Bi, ×1, 26.10, +0.6
Bi Bi Dy Bi Dy Dy Bi Dy Bi Bi Bi Bi, ×1, 26.04, +0.5
Bi Bi Bi Bi Dy Dy Dy Bi Bi Bi Dy Bi, ×1, 26.06, +0.3
Bi Bi Bi Dy Dy Bi Bi Bi Bi Bi Dy Dy, ×1, 26.02, -0.1
Bi Bi Bi Dy Dy Dy Dy Bi Bi Bi Bi Bi, ×1, 26.06, 0.0
Bi Bi Bi Dy Bi Bi Dy Bi Bi Bi Dy Dy, ×1, 26.04, +0.2
Bi Bi Dy Dy Bi Bi Bi Dy Bi Bi Bi Dy, ×1, 26.04, +0.2

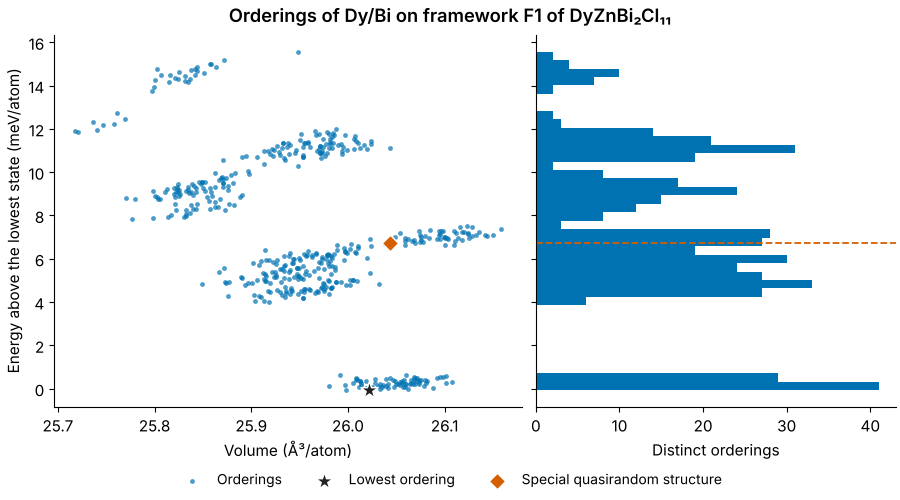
The 495 distinct orderings of Dy/Bi in the 60-atom cell of framework F1 lie from -0.1 to +15.6 meV/atom once relaxed. The special quasirandom structure lies at +6.7. The mean over all arrangements is +7.0.
